# Charges and bonding: Ba3Ta4Ga13, polymorph S3

Ba3Ta4Ga13 is treated as an alloy, with no charges.

Values are for ordering S3 (Cm) alone. It stands for 100% of this polymorph's weight at 300 K, which includes any orderings that have no DFT of their own.

Bader's analysis divides space at the surfaces across which the electron density has no gradient, so that each nucleus has a basin. The basins were found in the density of all electrons, rebuilt from the projector-augmented waves, with the weights of Yu and Trinkle in critic2. The smooth valence density was then added up in them, since a grid can't resolve the cusps at the nuclei.

The cell has 40 atoms, and these vectors in Å, which fix the axes x, y and z and all fractional coordinates: a₁ = (0.0000, 4.4315, 0.0000); a₂ = (-0.5237, 0.0000, 8.1062); a₃ = (23.8930, -2.2157, 0.0000). The density is that of r²SCAN+rVV10 in VASP at 600 eV, on an 8×4×2 mesh of k-points, and is tabulated on a grid of 80×144×400 points.

```
       N       E                     dE             d eps       ncg     rms          rms(c)
DAV:   1    -0.868859852324E+03   -0.86886E+03   -0.39132E-04 24420   0.133E-01    0.137E-01
DAV:   2    -0.868859962175E+03   -0.10985E-03   -0.11564E-03 21285   0.186E-01    0.135E-01
DAV:   3    -0.868859846395E+03    0.11578E-03   -0.14648E-03 20280   0.218E-01    0.166E-01
DAV:   4    -0.868859946365E+03   -0.99971E-04   -0.22070E-04 19860   0.908E-02    0.197E-01
DAV:   5    -0.868860069112E+03   -0.12275E-03   -0.19221E-04 18045   0.737E-02    0.202E-01
DAV:   6    -0.868859890668E+03    0.17844E-03   -0.11811E-03 18930   0.189E-01    0.101E-01
DAV:   7    -0.868859897385E+03   -0.67164E-05   -0.15274E-04 16980   0.669E-02    0.492E-02
DAV:   8    -0.868859901924E+03   -0.45395E-05   -0.11987E-05 14895   0.153E-02
   1 F= -.86885990E+03 E0= -.86881899E+03  d E =-.818245E-01
```

This is critic2's table, with the atoms in order of atomic number. Volumes are in bohr³, each of 0.14818 Å³. The last column has the valence electrons in each basin, and the columns cp, ncp and mult, which label the sites, aren't used. Nor are Pop and Lap, the sums of the whole density and its Laplacian, which the cusps spoil.

```
* Integrated atomic properties
# Integrable properties 1 to 4
# Id   cp   ncp   Name  Z   mult     Volume            Pop             Lap          electrons
  1    1    1      Ga   31  --   1.03064053E+02  3.01817733E+01 -2.30798816E-01  1.32385811E+01
  2    2    2      Ga   31  --   1.62387757E+02  3.00409944E+01 -1.94365271E-01  1.33231590E+01
  3    3    3      Ga   31  --   1.73729986E+02  3.07568196E+01 -1.61101962E-01  1.35246630E+01
  4    4    4      Ga   31  --   1.51397794E+02  3.01919128E+01 -8.58003301E-02  1.33381470E+01
  5    5    5      Ga   31  --   1.26576855E+02  3.09606114E+01  3.75799292E-01  1.35384125E+01
  6    6    6      Ga   31  --   1.45458043E+02  3.04434188E+01 -6.23018736E-02  1.34129633E+01
  7    7    7      Ga   31  --   1.23439094E+02  3.32673597E+01 -6.37253025E-02  1.34693445E+01
  8    8    8      Ga   31  --   1.37133848E+02  3.03712075E+01  2.94696642E-01  1.33538824E+01
  9    9    9      Ga   31  --   1.60124976E+02  3.06234828E+01 -1.35708631E-02  1.32936313E+01
  10   10   10     Ga   31  --   1.11196870E+02  3.09165627E+01  4.28795686E-01  1.37023785E+01
  11   11   11     Ga   31  --   1.52493578E+02  3.01358324E+01  6.40621619E-03  1.32860506E+01
  12   12   12     Ga   31  --   1.62184916E+02  3.00487643E+01  9.79931305E-02  1.33362301E+01
  13   13   13     Ga   31  --   1.42492309E+02  3.09755300E+01 -2.32099144E-01  1.34082537E+01
  14   14   14     Ga   31  --   1.29289140E+02  3.05128452E+01  4.04336934E-01  1.33038831E+01
  15   15   15     Ga   31  --   1.46083231E+02  3.05286689E+01 -2.95149192E-01  1.32715065E+01
  16   16   16     Ga   31  --   1.13459746E+02  3.11917939E+01  1.25658139E+00  1.33863970E+01
  17   17   17     Ga   31  --   1.59426010E+02  3.04906606E+01 -4.04250169E-02  1.32933519E+01
  18   18   18     Ga   31  --   1.74321224E+02  3.08734244E+01  4.79208059E-02  1.35366018E+01
  19   19   19     Ga   31  --   1.62290494E+02  3.05832767E+01 -2.17681320E-01  1.33501930E+01
  20   20   20     Ga   31  --   1.31394166E+02  3.04804446E+01  3.64099402E-02  1.35274884E+01
  21   21   21     Ga   31  --   1.41842274E+02  3.07606549E+01  9.17802087E-01  1.36050277E+01
  22   22   22     Ga   31  --   1.49757390E+02  3.05368999E+01  1.63249467E-02  1.32990434E+01
  23   23   23     Ga   31  --   1.54806718E+02  3.16004574E+01  5.62230730E-02  1.33141072E+01
  24   24   24     Ga   31  --   1.06893679E+02  3.04316877E+01  4.92162385E-01  1.37544382E+01
  25   25   25     Ga   31  --   1.75876374E+02  3.02095505E+01 -1.87453017E-01  1.35219718E+01
  26   26   26     Ga   31  --   1.72261727E+02  3.04161332E+01 -7.27631043E-02  1.35254317E+01
  27   27   27     Ba   56  --   1.76496507E+02  5.32033001E+01  2.93771771E-01  8.86712171E+00
  28   28   28     Ba   56  --   1.95979932E+02  5.34603826E+01  2.38174332E-01  8.78187628E+00
  29   29   29     Ba   56  --   1.76552092E+02  5.35441479E+01  5.43276594E-01  8.85440575E+00
  30   30   30     Ba   56  --   1.97621023E+02  5.28199341E+01  1.21114123E-01  8.77314082E+00
  31   31   31     Ba   56  --   1.85462127E+02  5.29324304E+01 -1.31696093E+00  8.77542434E+00
  32   32   32     Ba   56  --   1.77303195E+02  5.37704352E+01  3.51104311E-03  8.84827272E+00
  33   33   33     Ta   73  --   1.21054021E+02  6.95426826E+01  1.27107581E-01  1.24220901E+01
  34   34   34     Ta   73  --   1.16139491E+02  7.19926435E+01 -5.36905001E-01  1.25143791E+01
  35   35   35     Ta   73  --   1.21068866E+02  7.12789235E+01 -1.39294080E+00  1.24399794E+01
  36   36   36     Ta   73  --   1.08075965E+02  6.90452879E+01 -7.48500531E-02  1.25754299E+01
  37   37   37     Ta   73  --   1.08871686E+02  7.09590584E+01 -5.19380955E-01  1.25460039E+01
  38   38   38     Ta   73  --   1.16982654E+02  7.38824198E+01  5.03564150E-01  1.25797519E+01
  39   39   39     Ta   73  --   1.10881853E+02  7.03694662E+01 -1.26108976E+00  1.25341382E+01
  40   40   40     Ta   73  --   1.10170876E+02  7.13180045E+01  6.97390598E-01  1.25728436E+01
------------------------------------------------------------------------------------------------
  Sum                            5.79204254E+03  1.68564988E+03 -5.06306108E-12  5.01999996E+02
```

critic2 took 9.3 s, reading the grids included, with 16 threads (AMD EPYC).

The basins hold 502.000 of the cell's 502 valence electrons, and fill 858.29 of its 858.29 Å³. An atom's charge is the valence count that the calculation gives it, less the electrons N in its basin. Its radius is that of a sphere of the basin's volume.

| Site | Atoms | Fractional position | Valence | N | Charge (e) | Volume (Å³) | Radius (Å) |
| --- | --- | --- | --- | --- | --- | --- | --- |
| Ba1 | 1 | 0.581 0.296 0.162 | 10 | 8.867 | +1.133 | 26.15 | 1.84 |
| Ba2 | 1 | 0.990 0.761 0.980 | 10 | 8.782 | +1.218 | 29.04 | 1.91 |
| Ba3 | 1 | 0.850 0.217 0.701 | 10 | 8.854 | +1.146 | 26.16 | 1.84 |
| Ba4 | 1 | 0.484 0.262 0.969 | 10 | 8.773 | +1.227 | 29.28 | 1.91 |
| Ba5 | 1 | 0.630 0.814 0.259 | 10 | 8.775 | +1.225 | 27.48 | 1.87 |
| Ba6 | 1 | 0.890 0.722 0.779 | 10 | 8.848 | +1.152 | 26.27 | 1.84 |
| Ta1 | 1 | 0.287 0.398 0.574 | 13 | 12.422 | +0.578 | 17.94 | 1.62 |
| Ta2 | 1 | 0.764 0.011 0.528 | 13 | 12.514 | +0.486 | 17.21 | 1.60 |
| Ta3 | 1 | 0.710 0.855 0.419 | 13 | 12.440 | +0.560 | 17.94 | 1.62 |
| Ta4 | 1 | 0.762 0.657 0.524 | 13 | 12.575 | +0.425 | 16.02 | 1.56 |
| Ta5 | 1 | 0.295 0.737 0.591 | 13 | 12.546 | +0.454 | 16.13 | 1.57 |
| Ta6 | 1 | 0.701 0.194 0.402 | 13 | 12.580 | +0.420 | 17.34 | 1.61 |
| Ta7 | 1 | 0.233 0.505 0.465 | 13 | 12.534 | +0.466 | 16.43 | 1.58 |
| Ta8 | 1 | 0.235 0.144 0.469 | 13 | 12.573 | +0.427 | 16.33 | 1.57 |
| Ga1 | 1 | 0.181 0.330 0.363 | 13 | 13.239 | -0.239 | 15.27 | 1.54 |
| Ga2 | 1 | 0.931 0.081 0.861 | 13 | 13.323 | -0.323 | 24.06 | 1.79 |
| Ga3 | 1 | 0.032 0.442 0.065 | 13 | 13.525 | -0.525 | 25.74 | 1.83 |
| Ga4 | 1 | 0.131 0.486 0.261 | 13 | 13.338 | -0.338 | 22.43 | 1.75 |
| Ga5 | 1 | 0.813 0.538 0.626 | 13 | 13.538 | -0.538 | 18.76 | 1.65 |
| Ga6 | 1 | 0.343 0.536 0.687 | 13 | 13.413 | -0.413 | 21.55 | 1.73 |
| Ga7 | 1 | 0.816 0.875 0.633 | 13 | 13.469 | -0.469 | 18.29 | 1.63 |
| Ga8 | 1 | 0.646 0.316 0.293 | 13 | 13.354 | -0.354 | 20.32 | 1.69 |
| Ga9 | 1 | 0.544 0.627 0.088 | 13 | 13.294 | -0.294 | 23.73 | 1.78 |
| Ga10 | 1 | 0.754 0.329 0.508 | 13 | 13.702 | -0.702 | 16.48 | 1.58 |
| Ga11 | 1 | 0.131 0.138 0.261 | 13 | 13.286 | -0.286 | 22.60 | 1.75 |
| Ga12 | 1 | 0.932 0.400 0.863 | 13 | 13.336 | -0.336 | 24.03 | 1.79 |
| Ga13 | 1 | 0.349 0.877 0.698 | 13 | 13.408 | -0.408 | 21.12 | 1.71 |
| Ga14 | 1 | 0.180 0.674 0.359 | 13 | 13.304 | -0.304 | 19.16 | 1.66 |
| Ga15 | 1 | 0.396 0.064 0.792 | 13 | 13.271 | -0.271 | 21.65 | 1.73 |
| Ga16 | 1 | 0.700 0.530 0.399 | 13 | 13.386 | -0.386 | 16.81 | 1.59 |
| Ga17 | 1 | 0.078 0.945 0.157 | 13 | 13.293 | -0.293 | 23.62 | 1.78 |
| Ga18 | 1 | 0.441 0.584 0.882 | 13 | 13.537 | -0.537 | 25.83 | 1.83 |
| Ga19 | 1 | 0.541 0.940 0.082 | 13 | 13.350 | -0.350 | 24.05 | 1.79 |
| Ga20 | 1 | 0.181 0.991 0.363 | 13 | 13.527 | -0.527 | 19.47 | 1.67 |
| Ga21 | 1 | 0.297 0.083 0.594 | 13 | 13.605 | -0.605 | 21.02 | 1.71 |
| Ga22 | 1 | 0.396 0.389 0.792 | 13 | 13.299 | -0.299 | 22.19 | 1.74 |
| Ga23 | 1 | 0.080 0.625 0.160 | 13 | 13.314 | -0.314 | 22.94 | 1.76 |
| Ga24 | 1 | 0.243 0.829 0.486 | 13 | 13.754 | -0.754 | 15.84 | 1.56 |
| Ga25 | 1 | 0.442 0.905 0.884 | 13 | 13.522 | -0.522 | 26.06 | 1.84 |
| Ga26 | 1 | 0.034 0.116 0.069 | 13 | 13.525 | -0.525 | 25.53 | 1.83 |

Hirshfeld's rule divides space otherwise. It shares the density at each point among the atoms in proportion to their free, neutral densities, and usually gives smaller charges. Here it was applied to the smooth valence density of the first run.

```
* Integrated atomic properties
# Integrable properties 1 to 4
# Id   cp   ncp   Name  Z   mult     Volume            Pop             Lap          electrons
  1    1    1      Ga   31  --   9.77011744E+01  2.99195323E+01 -2.85431405E-01  1.29690299E+01
  2    2    2      Ga   31  --   1.40010014E+02  2.97266393E+01 -4.65275617E-01  1.30120467E+01
  3    3    3      Ga   31  --   1.41862224E+02  3.02926443E+01 -6.58593131E-01  1.30648450E+01
  4    4    4      Ga   31  --   1.32835608E+02  2.98716549E+01 -4.68809273E-01  1.30210690E+01
  5    5    5      Ga   31  --   1.06938571E+02  3.04158221E+01 -5.95751961E-01  1.29867387E+01
  6    6    6      Ga   31  --   1.25522558E+02  3.00358327E+01 -5.98122568E-01  1.30059882E+01
  7    7    7      Ga   31  --   1.07629485E+02  3.27967559E+01 -5.83097753E-01  1.29930732E+01
  8    8    8      Ga   31  --   1.21283588E+02  3.00497157E+01 -3.72251589E-01  1.30324850E+01
  9    9    9      Ga   31  --   1.39933034E+02  3.03351202E+01 -4.51011967E-01  1.30084759E+01
  10   10   10     Ga   31  --   9.11659083E+01  3.02096923E+01 -7.07347473E-01  1.29794025E+01
  11   11   11     Ga   31  --   1.34134068E+02  2.98439169E+01 -4.70888813E-01  1.29971131E+01
  12   12   12     Ga   31  --   1.39819398E+02  2.97231720E+01 -4.78248110E-01  1.30139990E+01
  13   13   13     Ga   31  --   1.24885959E+02  3.05788120E+01 -5.80772248E-01  1.30132119E+01
  14   14   14     Ga   31  --   1.16153252E+02  3.02085126E+01 -3.75636749E-01  1.29971903E+01
  15   15   15     Ga   31  --   1.32538705E+02  3.02638941E+01 -4.84992120E-01  1.30103575E+01
  16   16   16     Ga   31  --   1.00832698E+02  3.07797392E+01 -4.17938142E-01  1.29653924E+01
  17   17   17     Ga   31  --   1.40465420E+02  3.01895369E+01 -4.75122510E-01  1.29956466E+01
  18   18   18     Ga   31  --   1.41594124E+02  3.03993696E+01 -6.47377937E-01  1.30667030E+01
  19   19   19     Ga   31  --   1.40251275E+02  3.02517069E+01 -4.84504259E-01  1.30219449E+01
  20   20   20     Ga   31  --   1.11473320E+02  2.99618168E+01 -5.47038164E-01  1.30028465E+01
  21   21   21     Ga   31  --   1.13986567E+02  3.01613339E+01 -6.32922154E-01  1.29984348E+01
  22   22   22     Ga   31  --   1.34555004E+02  3.02392426E+01 -5.13338956E-01  1.30052117E+01
  23   23   23     Ga   31  --   1.37506447E+02  3.12954413E+01 -5.05683143E-01  1.30126497E+01
  24   24   24     Ga   31  --   8.75052219E+01  2.96831726E+01 -7.22399673E-01  1.29890569E+01
  25   25   25     Ga   31  --   1.42926693E+02  2.97451230E+01 -6.32957528E-01  1.30616998E+01
  26   26   26     Ga   31  --   1.40584556E+02  2.99449909E+01 -6.42286832E-01  1.30585541E+01
  27   27   27     Ba   56  --   2.38220007E+02  5.43281441E+01  1.80507422E+00  9.97848949E+00
  28   28   28     Ba   56  --   2.77231732E+02  5.45662605E+01  1.50998215E+00  9.87813132E+00
  29   29   29     Ba   56  --   2.34197145E+02  5.46591759E+01  1.82926443E+00  9.95298269E+00
  30   30   30     Ba   56  --   2.79123427E+02  5.39211430E+01  1.48922525E+00  9.86492399E+00
  31   31   31     Ba   56  --   2.50799770E+02  5.40729852E+01  1.77492056E+00  9.90112683E+00
  32   32   32     Ba   56  --   2.35724146E+02  5.48828499E+01  1.80623754E+00  9.94683642E+00
  33   33   33     Ta   73  --   1.40552677E+02  7.00944965E+01  4.20998585E-01  1.29880950E+01
  34   34   34     Ta   73  --   1.30903777E+02  7.24712278E+01  4.29229623E-01  1.30048525E+01
  35   35   35     Ta   73  --   1.37805384E+02  7.18160693E+01  4.21839607E-01  1.29911071E+01
  36   36   36     Ta   73  --   1.20232565E+02  6.95041049E+01  4.03872968E-01  1.30440450E+01
  37   37   37     Ta   73  --   1.24331344E+02  7.14473895E+01  5.53273050E-01  1.30498837E+01
  38   38   38     Ta   73  --   1.31656023E+02  7.43433381E+01  4.64154504E-01  1.30550038E+01
  39   39   39     Ta   73  --   1.24562049E+02  7.08499217E+01  4.94399302E-01  1.30270947E+01
  40   40   40     Ta   73  --   1.22607622E+02  7.17695869E+01  3.95328283E-01  1.30342573E+01
------------------------------------------------------------------------------------------------
  Sum                            5.79204254E+03  1.68564988E+03  6.21361629E-10  5.01999996E+02
```

critic2 took 23.1 s, reading the grids included, with 16 threads (AMD EPYC).

| Element | Valence | Mean N | Hirshfeld charge (e) | Bader charge (e) |
| --- | --- | --- | --- | --- |
| Ba | 10 | 9.920 | +0.080 | +1.183 |
| Ta | 13 | 13.024 | -0.024 | +0.477 |
| Ga | 13 | 13.011 | -0.011 | -0.420 |

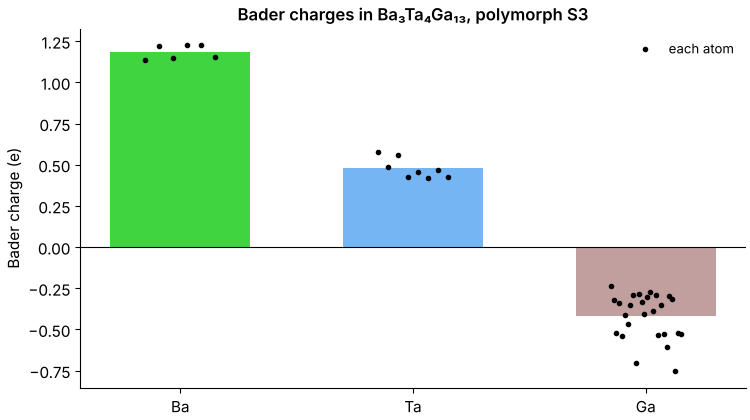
The Bader charge of each atom (dots) and each element's mean (bars).

Neighbours are pairs with no third atom in the sphere that they span, and within 1.2 times either atom's nearest distance, with each distance scaled by the two covalent radii. A contact with under a fifth of the density of the densest one between the same elements is left out, as is one whose line dips twice. Along each pair's straight line the density of all electrons was interpolated, and its least value found. That lies close to the bond critical point of an unbent bond. It is low where closed shells touch, and higher where electrons are shared. Its place divides the distance into two radii.

| Pair | Distance (Å) | In the cell | Least density (e/Å³) | First radius (Å) | Second radius (Å) |
| --- | --- | --- | --- | --- | --- |
| Ta1–Ta5 | 2.758 | 1 | 0.413 | 1.38 | 1.38 |
| Ta1–Ta7 | 2.780 | 1 | 0.388 | 1.39 | 1.39 |
| Ta4–Ta5 | 2.785 | 2 | 0.392 | 1.39 | 1.39 |
| Ta6–Ta8 | 2.785 | 2 | 0.404 | 1.39 | 1.39 |
| Ta3–Ta6 | 2.811 | 1 | 0.359 | 1.41 | 1.41 |
| Ta2–Ta3 | 2.812 | 1 | 0.378 | 1.41 | 1.41 |
| Ta4–Ta7 | 2.858 | 2 | 0.353 | 1.46 | 1.40 |
| Ta2–Ta8 | 2.868 | 2 | 0.347 | 1.41 | 1.46 |
| Ta2–Ta4 | 2.873 | 1 | 0.335 | 1.44 | 1.44 |
| Ta7–Ta8 | 2.934 | 1 | 0.306 | 1.50 | 1.44 |
| Ta3–Ta4 | 3.056 | 1 | 0.266 | 1.56 | 1.50 |
| Ta1–Ta8 | 3.130 | 1 | 0.244 | 1.56 | 1.56 |
| Ta1–Ta4 | 3.325 | 2 | 0.228 | 1.73 | 1.60 |
| Ta8–Ga24 | 2.620 | 1 | 0.349 | 1.34 | 1.28 |
| Ta1–Ga21 | 2.637 | 1 | 0.348 | 1.34 | 1.29 |
| Ta5–Ga24 | 2.649 | 1 | 0.332 | 1.35 | 1.30 |
| Ta7–Ga24 | 2.649 | 1 | 0.344 | 1.38 | 1.27 |
| Ta5–Ga7 | 2.650 | 2 | 0.326 | 1.38 | 1.27 |
| Ta3–Ga16 | 2.655 | 1 | 0.328 | 1.35 | 1.30 |
| Ta2–Ga10 | 2.660 | 1 | 0.339 | 1.38 | 1.28 |
| Ta4–Ga10 | 2.662 | 1 | 0.328 | 1.36 | 1.30 |
| Ta6–Ga1 | 2.674 | 2 | 0.327 | 1.39 | 1.28 |
| Ta4–Ga5 | 2.679 | 1 | 0.309 | 1.37 | 1.31 |
| Ta6–Ga10 | 2.693 | 1 | 0.322 | 1.37 | 1.32 |
| Ta6–Ga16 | 2.732 | 1 | 0.315 | 1.42 | 1.31 |
| Ta7–Ga16 | 2.734 | 2 | 0.281 | 1.39 | 1.34 |
| Ta5–Ga13 | 2.744 | 1 | 0.282 | 1.37 | 1.37 |
| Ta3–Ga24 | 2.748 | 2 | 0.287 | 1.37 | 1.37 |
| Ta1–Ga5 | 2.749 | 2 | 0.289 | 1.37 | 1.37 |
| Ta7–Ga1 | 2.749 | 1 | 0.265 | 1.37 | 1.37 |
| Ta1–Ga10 | 2.754 | 2 | 0.284 | 1.38 | 1.38 |
| Ta2–Ga21 | 2.761 | 2 | 0.276 | 1.41 | 1.35 |
| Ta8–Ga20 | 2.761 | 1 | 0.276 | 1.38 | 1.38 |
| Ta4–Ga24 | 2.798 | 2 | 0.271 | 1.37 | 1.43 |
| Ta8–Ga10 | 2.799 | 2 | 0.264 | 1.37 | 1.43 |
| Ta2–Ga7 | 2.803 | 1 | 0.249 | 1.37 | 1.43 |
| Ta5–Ga21 | 2.804 | 1 | 0.283 | 1.49 | 1.32 |
| Ta2–Ga24 | 2.811 | 2 | 0.267 | 1.38 | 1.43 |
| Ta6–Ga8 | 2.841 | 1 | 0.266 | 1.42 | 1.42 |
| Ta3–Ga20 | 2.851 | 2 | 0.266 | 1.43 | 1.43 |
| Ta7–Ga10 | 2.855 | 2 | 0.255 | 1.40 | 1.46 |
| Ta1–Ga6 | 2.864 | 1 | 0.250 | 1.43 | 1.43 |
| Ta6–Ga20 | 2.882 | 2 | 0.254 | 1.41 | 1.47 |
| Ta5–Ga5 | 2.902 | 2 | 0.252 | 1.42 | 1.48 |
| Ta5–Ga6 | 2.908 | 1 | 0.235 | 1.45 | 1.45 |
| Ta7–Ga14 | 2.959 | 1 | 0.229 | 1.51 | 1.45 |
| Ta3–Ga14 | 2.975 | 2 | 0.220 | 1.49 | 1.49 |
| Ta8–Ga1 | 3.046 | 1 | 0.221 | 1.46 | 1.58 |
| Ta8–Ga21 | 3.047 | 1 | 0.205 | 1.49 | 1.55 |
| Ta4–Ga7 | 3.052 | 1 | 0.224 | 1.43 | 1.62 |
| Ta4–Ga16 | 3.083 | 1 | 0.203 | 1.48 | 1.60 |
| Ga19–Ga9 | 2.554 | 1 | 0.354 | 1.28 | 1.28 |
| Ga14–Ga20 | 2.567 | 1 | 0.319 | 1.28 | 1.28 |
| Ga12–Ga2 | 2.588 | 1 | 0.337 | 1.29 | 1.29 |
| Ga18–Ga22 | 2.591 | 1 | 0.306 | 1.27 | 1.32 |
| Ga17–Ga26 | 2.592 | 1 | 0.303 | 1.32 | 1.27 |
| Ga18–Ga25 | 2.603 | 1 | 0.326 | 1.30 | 1.30 |
| Ga17–Ga23 | 2.608 | 1 | 0.328 | 1.30 | 1.30 |
| Ga13–Ga15 | 2.616 | 1 | 0.332 | 1.33 | 1.28 |
| Ga15–Ga25 | 2.624 | 1 | 0.290 | 1.34 | 1.29 |
| Ga23–Ga3 | 2.634 | 1 | 0.288 | 1.34 | 1.29 |
| Ga15–Ga22 | 2.645 | 1 | 0.318 | 1.32 | 1.32 |
| Ga26–Ga3 | 2.654 | 1 | 0.307 | 1.33 | 1.33 |
| Ga5–Ga6 | 2.656 | 2 | 0.294 | 1.35 | 1.30 |
| Ga19–Ga26 | 2.671 | 2 | 0.291 | 1.34 | 1.34 |
| Ga12–Ga18 | 2.693 | 2 | 0.278 | 1.35 | 1.35 |
| Ga14–Ga16 | 2.710 | 2 | 0.269 | 1.35 | 1.35 |
| Ga3–Ga9 | 2.711 | 2 | 0.272 | 1.36 | 1.36 |
| Ga14–Ga4 | 2.712 | 1 | 0.291 | 1.36 | 1.36 |
| Ga2–Ga25 | 2.713 | 2 | 0.269 | 1.36 | 1.36 |
| Ga13–Ga7 | 2.713 | 2 | 0.286 | 1.33 | 1.38 |
| Ga11–Ga8 | 2.724 | 2 | 0.251 | 1.36 | 1.36 |
| Ga23–Ga4 | 2.735 | 1 | 0.279 | 1.37 | 1.37 |
| Ga4–Ga8 | 2.746 | 2 | 0.250 | 1.37 | 1.37 |
| Ga1–Ga20 | 2.761 | 1 | 0.236 | 1.38 | 1.38 |
| Ga15–Ga2 | 2.765 | 2 | 0.250 | 1.38 | 1.38 |
| Ga13–Ga6 | 2.768 | 1 | 0.268 | 1.38 | 1.38 |
| Ga11–Ga20 | 2.779 | 1 | 0.247 | 1.42 | 1.36 |
| Ga1–Ga11 | 2.797 | 1 | 0.207 | 1.43 | 1.37 |
| Ga1–Ga14 | 2.797 | 1 | 0.225 | 1.40 | 1.40 |
| Ga12–Ga22 | 2.799 | 2 | 0.238 | 1.40 | 1.40 |
| Ga1–Ga4 | 2.805 | 1 | 0.222 | 1.40 | 1.40 |
| Ga23–Ga9 | 2.809 | 2 | 0.235 | 1.40 | 1.40 |
| Ga11–Ga4 | 2.824 | 1 | 0.227 | 1.41 | 1.41 |
| Ga22–Ga6 | 2.841 | 1 | 0.244 | 1.39 | 1.45 |
| Ga17–Ga19 | 2.843 | 2 | 0.221 | 1.42 | 1.42 |
| Ga11–Ga17 | 2.864 | 1 | 0.222 | 1.43 | 1.43 |
| Ba1–Ga8 | 3.119 | 1 | 0.158 | 1.62 | 1.50 |
| Ba3–Ga7 | 3.132 | 1 | 0.147 | 1.66 | 1.47 |
| Ba6–Ga13 | 3.251 | 2 | 0.125 | 1.69 | 1.56 |
| Ba3–Ga5 | 3.256 | 1 | 0.127 | 1.66 | 1.60 |
| Ba1–Ga9 | 3.318 | 1 | 0.111 | 1.69 | 1.63 |
| Ba3–Ga22 | 3.343 | 2 | 0.110 | 1.70 | 1.64 |
| Ba1–Ga19 | 3.368 | 1 | 0.102 | 1.72 | 1.65 |
| Ba2–Ga3 | 3.396 | 1 | 0.113 | 1.70 | 1.70 |
| Ba3–Ga15 | 3.396 | 2 | 0.102 | 1.73 | 1.66 |
| Ba6–Ga12 | 3.397 | 1 | 0.097 | 1.73 | 1.66 |
| Ba1–Ga26 | 3.408 | 2 | 0.103 | 1.74 | 1.67 |
| Ba6–Ga2 | 3.408 | 1 | 0.098 | 1.74 | 1.67 |
| Ba6–Ga6 | 3.409 | 2 | 0.104 | 1.74 | 1.67 |
| Ba4–Ga25 | 3.422 | 1 | 0.110 | 1.71 | 1.71 |
| Ba5–Ga11 | 3.440 | 2 | 0.096 | 1.75 | 1.69 |
| Ba2–Ga25 | 3.441 | 2 | 0.098 | 1.72 | 1.72 |
| Ba3–Ga6 | 3.441 | 2 | 0.099 | 1.72 | 1.72 |
| Ba4–Ga3 | 3.450 | 2 | 0.098 | 1.73 | 1.73 |
| Ba4–Ga18 | 3.450 | 1 | 0.106 | 1.73 | 1.73 |
| Ba2–Ga18 | 3.466 | 2 | 0.096 | 1.73 | 1.73 |
| Ba5–Ga4 | 3.469 | 2 | 0.091 | 1.77 | 1.70 |
| Ba2–Ga26 | 3.472 | 1 | 0.100 | 1.74 | 1.74 |
| Ba1–Ga23 | 3.475 | 2 | 0.095 | 1.74 | 1.74 |
| Ba1–Ga3 | 3.479 | 2 | 0.097 | 1.77 | 1.70 |
| Ba3–Ga21 | 3.503 | 2 | 0.090 | 1.75 | 1.75 |
| Ba5–Ga14 | 3.504 | 2 | 0.089 | 1.75 | 1.75 |
| Ba4–Ga26 | 3.517 | 2 | 0.089 | 1.76 | 1.76 |
| Ba5–Ga17 | 3.519 | 2 | 0.085 | 1.76 | 1.76 |
| Ba6–Ga22 | 3.522 | 2 | 0.089 | 1.76 | 1.76 |
| Ba1–Ga4 | 3.523 | 2 | 0.092 | 1.76 | 1.76 |
| Ba5–Ga23 | 3.525 | 2 | 0.084 | 1.76 | 1.76 |
| Ba3–Ga13 | 3.537 | 2 | 0.090 | 1.77 | 1.77 |
| Ba6–Ga18 | 3.537 | 2 | 0.091 | 1.77 | 1.77 |
| Ba1–Ga11 | 3.539 | 2 | 0.089 | 1.77 | 1.77 |
| Ba2–Ga19 | 3.539 | 2 | 0.085 | 1.77 | 1.77 |
| Ba6–Ga15 | 3.549 | 2 | 0.087 | 1.77 | 1.77 |
| Ba5–Ga20 | 3.555 | 2 | 0.086 | 1.78 | 1.78 |
| Ba4–Ga12 | 3.590 | 2 | 0.080 | 1.79 | 1.79 |
| Ba6–Ga25 | 3.595 | 2 | 0.084 | 1.80 | 1.80 |
| Ba1–Ga17 | 3.605 | 2 | 0.083 | 1.80 | 1.80 |
| Ba2–Ga9 | 3.624 | 2 | 0.077 | 1.81 | 1.81 |
| Ba4–Ga2 | 3.630 | 2 | 0.077 | 1.81 | 1.81 |
| Ba6–Ga7 | 3.791 | 1 | 0.065 | 1.86 | 1.93 |
| Ba6–Ga5 | 3.872 | 1 | 0.060 | 1.90 | 1.97 |
| Ba4–Ga19 | 3.882 | 1 | 0.062 | 1.86 | 2.02 |
| Ba2–Ga12 | 3.908 | 1 | 0.061 | 1.88 | 2.03 |
| Ba2–Ga2 | 3.967 | 1 | 0.059 | 1.90 | 2.06 |
| Ba4–Ga9 | 3.974 | 1 | 0.059 | 1.91 | 2.07 |
| Ba3–Ga2 | 4.052 | 1 | 0.054 | 1.94 | 2.11 |
| Ba3–Ga12 | 4.067 | 1 | 0.055 | 1.91 | 2.16 |
| Ba5–Ta3 | 3.818 | 1 | 0.075 | 1.83 | 1.99 |
| Ba3–Ta1 | 4.111 | 2 | 0.072 | 1.89 | 2.22 |
| Ba5–Ta6 | 4.447 | 1 | 0.051 | 1.96 | 2.49 |
| Ba3–Ba6 | 4.396 | 1 | 0.038 | 2.20 | 2.20 |
| Ba1–Ba1 | 4.431 | 1 | 0.036 | 2.22 | 2.22 |
| Ba2–Ba2 | 4.431 | 1 | 0.033 | 2.22 | 2.22 |
| Ba3–Ba3 | 4.431 | 1 | 0.035 | 2.22 | 2.22 |
| Ba4–Ba4 | 4.431 | 1 | 0.029 | 2.22 | 2.22 |
| Ba5–Ba5 | 4.431 | 1 | 0.033 | 2.22 | 2.22 |
| Ba6–Ba6 | 4.431 | 1 | 0.040 | 2.22 | 2.22 |
| Ba3–Ba6 | 4.546 | 1 | 0.040 | 2.27 | 2.27 |

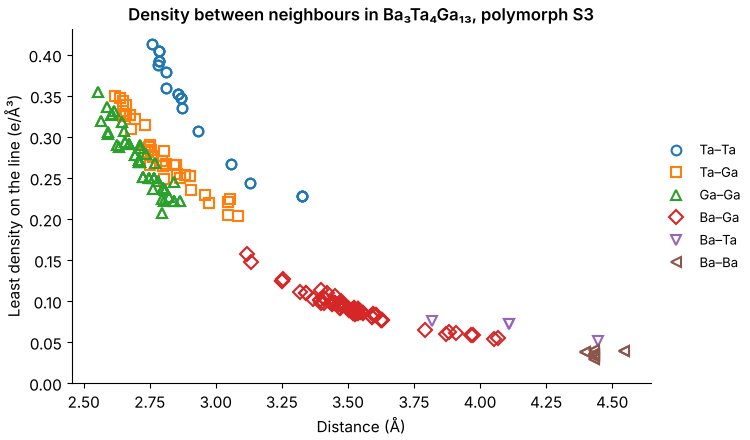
The least electron density on the straight line between each pair of neighbours, against their distance.

This is the density in e/Å³ along the densest contact of each pair of elements, against the share of the way from the first atom to the second.

| Share | Ta–Ta, 2.76 Å | Ta–Ga, 2.62 Å | Ga–Ga, 2.55 Å | Ba–Ga, 3.12 Å | Ba–Ta, 3.82 Å | Ba–Ba, 4.43 Å |
| --- | --- | --- | --- | --- | --- | --- |
| 0.15 | 23.1 | 28.8 | 22.1 | 14.3 | 5.47 | 2.98 |
| 0.20 | 8.02 | 9.61 | 6.61 | 3.77 | 1.93 | 1.25 |
| 0.25 | 3.53 | 4.32 | 2.18 | 1.81 | 0.975 | 0.539 |
| 0.30 | 1.62 | 1.98 | 0.949 | 1.05 | 0.462 | 0.215 |
| 0.35 | 0.848 | 0.966 | 0.562 | 0.587 | 0.215 | 0.0936 |
| 0.40 | 0.547 | 0.55 | 0.421 | 0.331 | 0.113 | 0.0539 |
| 0.45 | 0.438 | 0.395 | 0.367 | 0.206 | 0.0797 | 0.0422 |
| 0.50 | 0.413 | 0.351 | 0.354 | 0.161 | 0.0759 | 0.0398 |
| 0.55 | 0.444 | 0.36 | 0.369 | 0.164 | 0.0874 | 0.0422 |
| 0.60 | 0.56 | 0.411 | 0.423 | 0.203 | 0.113 | 0.0539 |
| 0.65 | 0.869 | 0.54 | 0.565 | 0.279 | 0.165 | 0.0936 |
| 0.70 | 1.66 | 0.876 | 0.952 | 0.439 | 0.303 | 0.215 |
| 0.75 | 3.57 | 1.94 | 2.19 | 0.864 | 0.751 | 0.539 |
| 0.80 | 8.06 | 5.85 | 6.61 | 2.46 | 2.27 | 1.25 |
| 0.85 | 23.1 | 20.1 | 22.1 | 9.92 | 7.12 | 2.98 |

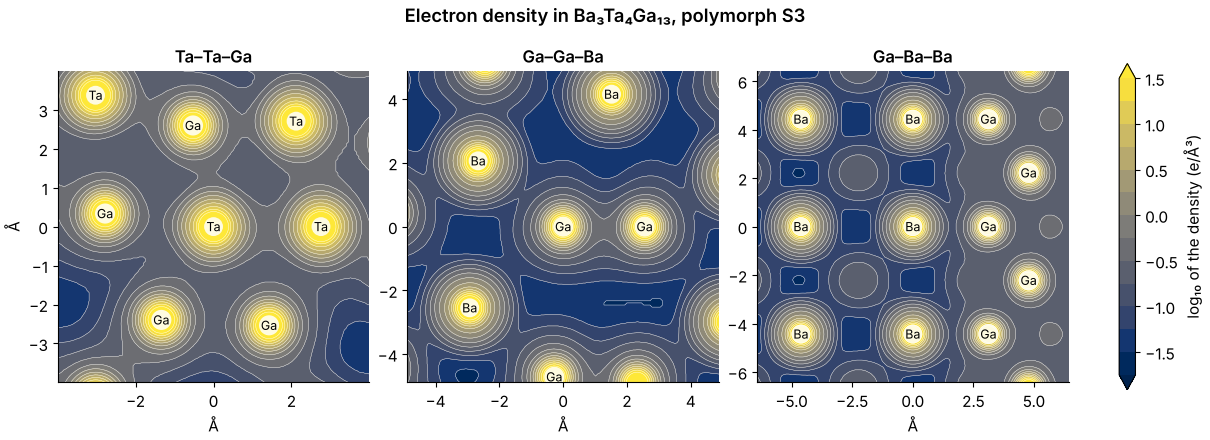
The density of all electrons in planes through Ta–Ta–Ga, Ga–Ga–Ba and Ga–Ba–Ba, with contours a quarter of a decade apart. Atoms within 0.35 Å of a plane are labelled.

The electron localisation function, ELF, is near 1 where electrons pair, 0.5 in a uniform gas, and near 0 between closed shells. It was found from the smooth valence orbitals on a grid of 28×50×144 points, so it is only qualitative near a nucleus, and means nothing inside the cores. These are its values along the same lines.

| Share | Ta–Ta | Ta–Ga | Ga–Ga | Ba–Ga | Ba–Ta | Ba–Ba |
| --- | --- | --- | --- | --- | --- | --- |
| 0.25 | 0.75 | 0.80 | 0.17 | 0.89 | 0.88 | 0.78 |
| 0.30 | 0.55 | 0.62 | 0.22 | 0.86 | 0.73 | 0.43 |
| 0.35 | 0.35 | 0.37 | 0.24 | 0.73 | 0.39 | 0.10 |
| 0.40 | 0.30 | 0.21 | 0.38 | 0.44 | 0.11 | 0.04 |
| 0.45 | 0.37 | 0.21 | 0.55 | 0.19 | 0.07 | 0.04 |
| 0.50 | 0.42 | 0.31 | 0.63 | 0.13 | 0.10 | 0.05 |
| 0.55 | 0.39 | 0.39 | 0.56 | 0.20 | 0.14 | 0.04 |
| 0.60 | 0.33 | 0.35 | 0.38 | 0.34 | 0.15 | 0.04 |
| 0.65 | 0.38 | 0.25 | 0.25 | 0.34 | 0.13 | 0.10 |
| 0.70 | 0.57 | 0.23 | 0.22 | 0.25 | 0.16 | 0.44 |
| 0.75 | 0.76 | 0.19 | 0.18 | 0.23 | 0.38 | 0.78 |

| Pair | Mean ELF where the density is least |
| --- | --- |
| Ta–Ta | 0.41 |
| Ta–Ga | 0.30 |
| Ga–Ga | 0.51 |
| Ba–Ga | 0.09 |
| Ba–Ta | 0.09 |
| Ba–Ba | 0.05 |

Its maxima above 0.6 that lie over 0.45 Å from every nucleus mark bonding pairs, lone pairs, or the closed outer shell of an anion or a cation. One this close to a heavy atom can lie inside its core. In a void with almost no density the function is unreliable. This is the highest beside each site.

| Nearest site | ELF | Fractional position | Distance (Å) | Next nearest | Its distance (Å) |
| --- | --- | --- | --- | --- | --- |
| Ba4 | 0.91 | 0.500 0.360 0.979 | 0.82 | Ga3 | 3.03 |
| Ba2 | 0.91 | 0.964 0.840 0.958 | 0.84 | Ga25 | 2.86 |
| Ba5 | 0.90 | 0.643 0.720 0.271 | 0.83 | Ga4 | 2.89 |
| Ba1 | 0.90 | 0.429 0.260 0.174 | 0.81 | Ga11 | 2.81 |
| Ba3 | 0.90 | 0.857 0.160 0.729 | 0.85 | Ga15 | 2.79 |
| Ba6 | 0.90 | 0.750 0.720 0.799 | 0.81 | Ga18 | 2.80 |
| Ta3 | 0.86 | 0.607 0.860 0.424 | 0.48 | Ga24 | 2.33 |
| Ta1 | 0.86 | 0.179 0.400 0.569 | 0.48 | Ga10 | 2.33 |
| Ta4 | 0.86 | 0.750 0.600 0.528 | 0.48 | Ga10 | 2.22 |
| Ta7 | 0.85 | 0.250 0.560 0.465 | 0.46 | Ga24 | 2.21 |
| Ta8 | 0.85 | 0.250 0.200 0.472 | 0.46 | Ta7 | 2.49 |
| Ta2 | 0.85 | 0.679 0.980 0.535 | 0.50 | Ga21 | 2.42 |
| Ta5 | 0.85 | 0.286 0.800 0.590 | 0.51 | Ga21 | 2.30 |
| Ta6 | 0.85 | 0.607 0.200 0.389 | 0.50 | Ga1 | 2.22 |
| Ga3 | 0.73 | 0.000 0.440 0.000 | 1.55 | Ba2 | 2.69 |
| Ga25 | 0.73 | 0.500 0.940 0.951 | 1.62 | Ba4 | 2.62 |
| Ga2 | 0.72 | 0.964 0.240 0.896 | 1.49 | Ga12 | 1.56 |
| Ga19 | 0.71 | 0.536 0.780 0.049 | 1.48 | Ga9 | 1.60 |
| Ga18 | 0.71 | 0.500 0.560 0.944 | 1.53 | Ba4 | 2.53 |
| Ga21 | 0.69 | 0.321 0.240 0.632 | 1.52 | Ta1 | 1.96 |
| Ga15 | 0.68 | 0.393 0.220 0.764 | 1.47 | Ga22 | 1.49 |
| Ga17 | 0.67 | 0.107 0.800 0.181 | 1.35 | Ga23 | 1.48 |
| Ga26 | 0.66 | 0.964 0.080 0.007 | 1.49 | Ba2 | 2.63 |
| Ga6 | 0.65 | 0.357 0.700 0.722 | 1.53 | Ga13 | 1.59 |
| Ga14 | 0.65 | 0.143 0.640 0.299 | 1.46 | Ga4 | 1.49 |
| Ga20 | 0.63 | 0.500 0.000 0.375 | 1.42 | Ta3 | 1.83 |
| Ga13 | 0.63 | 0.357 0.940 0.750 | 1.31 | Ga15 | 1.37 |
| Ga11 | 0.62 | 0.143 0.000 0.299 | 1.48 | Ga20 | 1.54 |
| Ga4 | 0.61 | 0.107 0.540 0.208 | 1.36 | Ga23 | 1.39 |

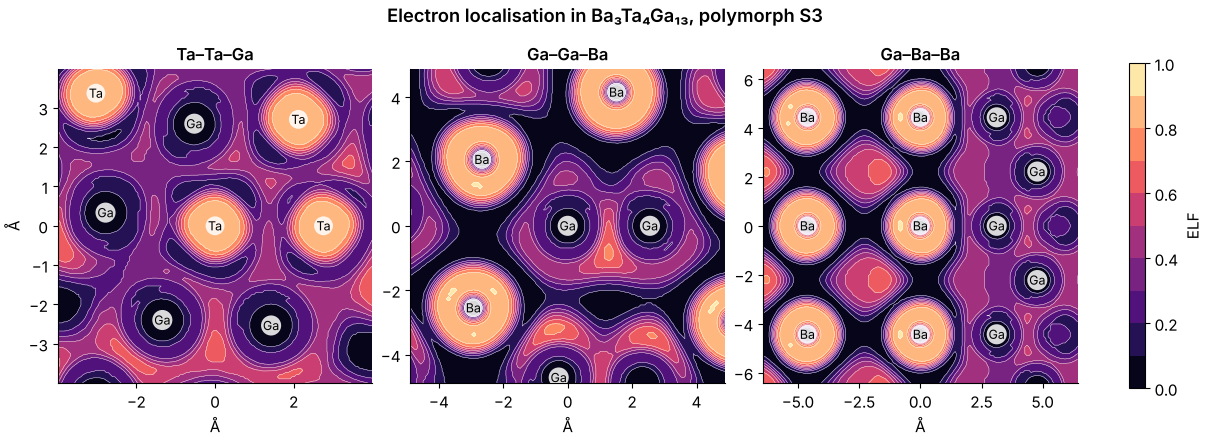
The electron localisation function of the valence electrons in planes through Ta–Ta–Ga, Ga–Ga–Ba and Ga–Ba–Ba. Atoms within 0.35 Å of a plane are labelled, and values inside their cores mean nothing. Any specks or ragged edges where the density is low are numerical noise.

VASP averages an electron's electrostatic energy in the smooth density over a small sphere round each nucleus. Between atoms of one element, a lower energy tends to bind the core electrons more tightly. It isn't a core level, which also feels exchange and correlation, and the true shape of the atom's own shells inside its sphere. So calculated core levels can split by more or less. These are VASP's values in eV, with the atoms in order of atomic number.

```
 average (electrostatic) potential at core
       1-114.0914       2-113.7505       3-113.6264       4-113.8483       5-113.7970
       6-113.8177       7-113.9191       8-113.7619       9-113.7896      10-113.4632
      11-113.9284      12-113.7547      13-113.9251      14-113.8955      15-113.8482
      16-113.9241      17-113.8774      18-113.5913      19-113.7810      20-113.6646
      21-113.4831      22-113.8521      23-113.8543      24-113.5082      25-113.5937
      26-113.7038      27 -85.4043      28 -85.8862      29 -85.4598      30 -85.9625
      31 -85.8978      32 -85.5697      33 -92.9896      34 -92.7945      35 -93.1312
      36 -92.5210      37 -92.8045      38 -92.6962      39 -92.7690      40 -92.5988
```

| Site | Energy at the core (eV) | Below the element's mean (eV) | Madelung potential of the Bader charges (V) |
| --- | --- | --- | --- |
| Ba1 | -85.404 | -0.29 | -8.20 |
| Ba2 | -85.886 | +0.19 | -5.94 |
| Ba3 | -85.460 | -0.24 | -7.95 |
| Ba4 | -85.963 | +0.27 | -5.83 |
| Ba5 | -85.898 | +0.20 | -8.35 |
| Ba6 | -85.570 | -0.13 | -8.22 |
| Ta1 | -92.990 | +0.20 | -4.52 |
| Ta2 | -92.794 | +0.01 | -4.01 |
| Ta3 | -93.131 | +0.34 | -4.79 |
| Ta4 | -92.521 | -0.27 | -2.85 |
| Ta5 | -92.805 | +0.02 | -5.02 |
| Ta6 | -92.696 | -0.09 | -4.37 |
| Ta7 | -92.769 | -0.02 | -4.00 |
| Ta8 | -92.599 | -0.19 | -2.84 |
| Ga1 | -114.091 | +0.32 | -1.63 |
| Ga2 | -113.751 | -0.02 | +1.45 |
| Ga3 | -113.626 | -0.14 | +4.39 |
| Ga4 | -113.848 | +0.08 | +0.03 |
| Ga5 | -113.797 | +0.03 | +3.67 |
| Ga6 | -113.818 | +0.05 | +2.39 |
| Ga7 | -113.919 | +0.15 | +1.89 |
| Ga8 | -113.762 | -0.01 | -0.85 |
| Ga9 | -113.790 | +0.02 | +1.17 |
| Ga10 | -113.463 | -0.31 | +7.00 |
| Ga11 | -113.928 | +0.16 | +0.12 |
| Ga12 | -113.755 | -0.02 | +1.65 |
| Ga13 | -113.925 | +0.15 | +1.56 |
| Ga14 | -113.895 | +0.12 | -0.07 |
| Ga15 | -113.848 | +0.08 | +0.60 |
| Ga16 | -113.924 | +0.15 | +0.98 |
| Ga17 | -113.877 | +0.11 | +0.72 |
| Ga18 | -113.591 | -0.18 | +4.17 |
| Ga19 | -113.781 | +0.01 | +1.73 |
| Ga20 | -113.665 | -0.11 | +3.43 |
| Ga21 | -113.483 | -0.29 | +4.31 |
| Ga22 | -113.852 | +0.08 | +1.15 |
| Ga23 | -113.854 | +0.08 | +0.92 |
| Ga24 | -113.508 | -0.26 | +7.05 |
| Ga25 | -113.594 | -0.18 | +4.12 |
| Ga26 | -113.704 | -0.07 | +4.13 |

The Madelung potentials are Ewald sums over point charges at the other nuclei. A higher one binds electrons more tightly, but it leaves out the atom's own charge and the shapes of its neighbours, so it need not follow small shifts. Their energy, E = ½ Σ qV, is -1.24 eV per atom with the Bader charges.
